# Polymorphs under pressure: MoXeO3, polymorph S227

DFT here is VASP in r²SCAN+rVV10.

The nominal charges in MoXeO3 are Mo +4, Xe +2 and O -2.

## The polymorphs of MoXeO3 under pressure

Pressure favours the denser polymorph, since its free energy rises at a rate equal to its volume. All are counted from S227, which has the lowest free energy at 300 K among those calculated in DFT, though it need not have the lowest static energy. To first order, one that lies ΔF above it and differs in volume by ΔV overtakes it at P = −ΔF/ΔV, where one GPa times one Å³ is 6.2415 meV. The static energy ΔE gives a second estimate, without vibrations or the orderings' entropy.

No new runs are needed for this. A static energy is that of the polymorph's lowest state, as it was relaxed for the ranking in r²SCAN+rVV10, with no spin–orbit coupling, and a volume is the mean over its states by their shares at 300 K. The free energies are those of the polymorphs' ranking, which adds the learned potential's harmonic vibrations and the orderings' entropy to DFT's energies. A relaxation settles a volume only roughly, so a ΔV within a chosen 0.5%, here 0.11 Å³/atom, is taken to leave the crossing unresolved.

| polymorph | volume (Å³/atom) | ΔV (Å³/atom) | ΔF at 300 K (meV/atom) | static ΔE (meV/atom) | crossing at 300 K (GPa) | static crossing (GPa) |
| --- | --- | --- | --- | --- | --- | --- |
| S227 | 22.046 | 0.000 | 0.00 | 0.00 | — | — |
| S112 | 25.518 | +3.472 | +1.65 | +6.98 | none | none |
| S51 | 24.607 | +2.561 | +2.10 | +4.52 | none | none |
| S63 | 24.272 | +2.226 | +3.11 | +4.94 | none | none |
| S69 | 24.532 | +2.486 | +3.37 | +5.49 | none | none |
| S206 | 21.177 | -0.869 | +3.51 | -1.54 | 0.65 | already lower |
| S2 | 22.196 | +0.150 | +4.90 | +2.44 | none | none |
| S9 | 22.227 | +0.181 | +5.53 | +3.07 | none | none |
| S5 | 22.317 | +0.271 | +5.86 | +3.45 | none | none |
| S1 | 21.447 | -0.599 | +6.69 | +2.03 | 1.79 | 0.54 |
| S6 | 21.511 | -0.535 | +7.06 | +2.78 | 2.11 | 0.83 |
| S8 | 22.142 | +0.096 | +7.14 | +3.81 | unresolved | unresolved |
| S7 | 21.511 | -0.535 | +7.15 | +2.80 | 2.14 | 0.84 |
| S4 | 21.542 | -0.504 | +7.41 | +2.69 | 2.36 | 0.86 |

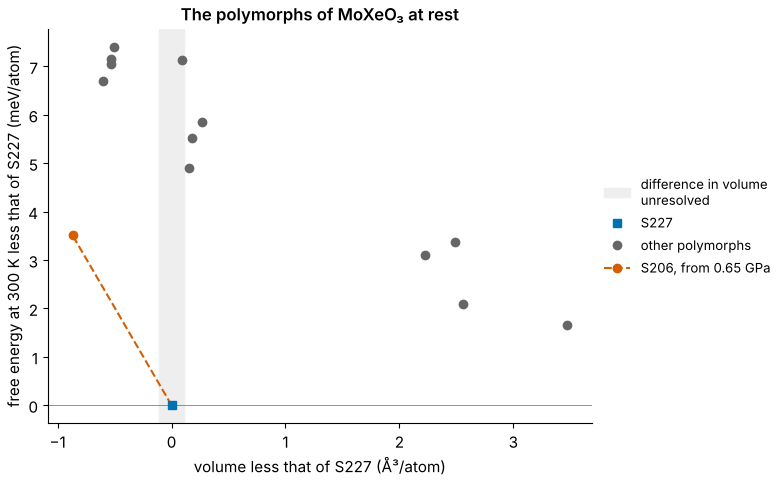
Each polymorph's free energy at 300 K against its static volume, both counted from those of S227. Pressure favours the points to the left. A dashed line leads to each polymorph that takes over, and its steepness is proportional to the pressure at which it does.

First order neglects that two polymorphs may compress differently, so it holds only at a pressure that is small beside the bulk modulus. That of S227 is 12.9 GPa, and the order is followed to a fifth of it, 2.6 GPa. At 300 K, S206 takes over from S227 at 3.51/(0.869 × 6.2415) = 0.65 GPa. Moving their difference in volume by 0.11 either way makes that 0.57 to 0.74 GPa, and each meV per atom of error in their free energies moves it by 0.18 GPa.

### How far to trust it

The thermal terms are the learned potential's and harmonic, which is poor for a polymorph with soft modes, and nothing here measures their error. The volumes are static ones at rest, so thermal expansion is left out. Only polymorphs that were calculated in DFT are compared, so a denser one that is high at rest would be missed, and so would decomposition into other compounds.
